# The orderings of Lu9Nb2Tl on framework F2

Lu9Nb2Tl is treated as an alloy, with no charges. This lists ways in which its elements can be arranged on one framework, each relaxed, atoms and cell together. These energies come from a learned interatomic potential, not from DFT, and are for static structures at zero pressure.

Framework F2 was taken from state S17. In its cell of 48 atoms, Lu and Tl share sites, which gives 91390 arrangements. With the shared sites taken as alike it has space group P4mm, and 8 symmetry operations map the cell on itself. 1867 distinct ones were relaxed. A lattice cluster expansion proposed most of them, by importance sampling, but every energy is the potential's own. In 83 the atoms left the framework as they relaxed.

The mean cell, in Å and degrees: a 3.436, b 3.436, c 107.542, α 90.0, β 90.0, γ 90.0
Its other atoms, in fractional coordinates:
Nb 0.153 0.153 0.809
Nb 0.152 0.152 0.866
Nb 0.153 0.153 0.838
Nb 0.652 0.652 0.853
Nb 0.653 0.653 0.823
Nb 0.654 0.654 0.326
Nb 0.655 0.654 0.353
Nb 0.155 0.154 0.340
The shared sites:
1 0.152 0.152 0.953
2 0.652 0.652 0.884
3 0.155 0.155 0.678
4 0.652 0.652 0.930
5 0.653 0.654 0.791
6 0.152 0.152 0.908
7 0.652 0.652 0.976
8 0.154 0.154 0.768
9 0.655 0.655 0.700
10 0.655 0.655 0.612
11 0.656 0.656 0.524
12 0.654 0.654 0.746
13 0.655 0.655 0.656
14 0.156 0.155 0.590
15 0.156 0.155 0.503
16 0.154 0.154 0.723
17 0.155 0.155 0.634
18 0.656 0.656 0.568
19 0.156 0.156 0.546
20 0.156 0.155 0.461
21 0.655 0.655 0.396
22 0.652 0.652 0.154
23 0.656 0.655 0.439
24 0.155 0.155 0.372
25 0.153 0.153 0.219
26 0.154 0.154 0.308
27 0.156 0.155 0.417
28 0.656 0.655 0.482
29 0.154 0.154 0.264
30 0.152 0.153 0.175
31 0.152 0.152 0.089
32 0.651 0.652 0.022
33 0.653 0.654 0.242
34 0.152 0.152 0.133
35 0.652 0.652 0.067
36 0.151 0.152 0.999
37 0.652 0.653 0.197
38 0.652 0.652 0.111
39 0.152 0.152 0.044
40 0.654 0.654 0.286

Each line gives the elements on the shared sites in that order, the space group before relaxing if it isn't P1, the number of arrangements that symmetry makes the same as this one, the relaxed volume in Å³/atom, and the energy in meV per atom above the lowest state of Lu9Nb2Tl that the search found. These are the 100 lowest of the 1867, in no order.

Lu Lu Lu Lu Lu Tl Lu Tl Lu Lu Lu Lu Lu Lu Lu Lu Lu Lu Lu Lu Lu Lu Lu Lu Lu Lu Lu Lu Lu Lu Lu Lu Lu Lu Lu Lu Lu Lu Tl Tl, P4mm, ×1, 26.40, +3.6
Lu Lu Lu Lu Lu Tl Lu Tl Lu Tl Lu Lu Lu Lu Lu Lu Lu Lu Lu Lu Tl Lu Lu Lu Lu Lu Lu Lu Lu Lu Lu Lu Lu Lu Lu Lu Lu Lu Lu Lu, P4mm, ×1, 26.40, +3.6
Lu Lu Lu Lu Lu Lu Lu Tl Lu Lu Lu Lu Lu Lu Lu Lu Lu Lu Lu Lu Tl Lu Lu Lu Lu Lu Lu Lu Lu Lu Lu Lu Lu Lu Lu Lu Tl Lu Lu Tl, P4mm, ×1, 26.40, +3.3
Lu Lu Lu Lu Lu Tl Lu Tl Lu Lu Lu Lu Tl Lu Lu Lu Lu Lu Lu Lu Tl Lu Lu Lu Lu Lu Lu Lu Lu Lu Lu Lu Lu Lu Lu Lu Lu Lu Lu Lu, P4mm, ×1, 26.40, +3.6
Lu Lu Lu Lu Lu Tl Lu Tl Lu Lu Lu Lu Lu Lu Lu Lu Lu Lu Lu Lu Tl Lu Lu Lu Lu Lu Lu Lu Lu Lu Lu Lu Lu Lu Lu Lu Lu Tl Lu Lu, P4mm, ×1, 26.40, +3.6
Lu Lu Lu Lu Lu Lu Lu Lu Lu Lu Lu Lu Lu Lu Lu Lu Lu Lu Tl Tl Tl Lu Lu Lu Lu Lu Lu Lu Lu Lu Lu Lu Lu Lu Lu Lu Lu Lu Lu Tl, P4mm, ×1, 26.40, +4.4
Lu Lu Lu Lu Lu Tl Lu Tl Lu Lu Lu Lu Lu Lu Lu Lu Lu Lu Tl Lu Lu Lu Lu Lu Lu Lu Lu Lu Lu Lu Lu Lu Lu Lu Lu Lu Lu Lu Lu Tl, P4mm, ×1, 26.40, +3.6
Lu Lu Lu Lu Lu Lu Lu Lu Lu Lu Lu Lu Lu Lu Lu Lu Tl Lu Tl Lu Tl Lu Lu Lu Lu Lu Lu Lu Lu Lu Lu Lu Lu Lu Lu Lu Lu Lu Lu Tl, P4mm, ×1, 26.42, +4.5
Lu Lu Lu Lu Lu Tl Lu Tl Lu Lu Lu Lu Lu Lu Lu Lu Lu Lu Lu Lu Tl Lu Lu Lu Lu Lu Lu Lu Lu Lu Lu Lu Lu Lu Lu Lu Lu Lu Tl Lu, P4mm, ×1, 26.40, +3.6
Lu Lu Lu Lu Lu Lu Lu Tl Lu Lu Lu Lu Lu Lu Lu Lu Lu Lu Lu Lu Tl Lu Lu Lu Lu Lu Lu Lu Lu Lu Lu Lu Lu Tl Lu Lu Lu Lu Lu Tl, P4mm, ×1, 26.40, +3.3
Lu Lu Lu Lu Lu Tl Lu Tl Lu Tl Lu Lu Lu Lu Lu Lu Lu Lu Lu Lu Lu Lu Lu Lu Lu Lu Lu Lu Lu Lu Lu Lu Lu Lu Lu Lu Lu Lu Lu Tl, P4mm, ×1, 26.40, +3.6
Lu Lu Lu Lu Lu Tl Lu Tl Lu Lu Lu Lu Lu Lu Lu Lu Lu Lu Lu Lu Lu Lu Lu Lu Lu Lu Lu Lu Lu Lu Lu Lu Lu Lu Lu Lu Lu Tl Lu Tl, P4mm, ×1, 26.40, +3.6
Lu Lu Lu Lu Lu Tl Lu Tl Lu Lu Lu Lu Tl Lu Lu Lu Lu Lu Lu Lu Lu Lu Lu Lu Lu Lu Lu Lu Lu Lu Lu Lu Lu Lu Lu Lu Lu Lu Lu Tl, P4mm, ×1, 26.40, +3.6
Lu Lu Lu Lu Lu Lu Lu Tl Lu Lu Lu Lu Lu Lu Lu Lu Lu Lu Lu Lu Tl Lu Lu Lu Tl Lu Lu Lu Lu Lu Lu Lu Lu Lu Lu Lu Lu Lu Lu Tl, P4mm, ×1, 26.39, +3.3
Lu Lu Lu Lu Lu Tl Lu Tl Lu Lu Lu Lu Lu Lu Lu Lu Lu Lu Tl Lu Tl Lu Lu Lu Lu Lu Lu Lu Lu Lu Lu Lu Lu Lu Lu Lu Lu Lu Lu Lu, P4mm, ×1, 26.40, +3.6
Lu Lu Lu Lu Lu Tl Lu Tl Lu Lu Lu Lu Lu Lu Lu Lu Lu Lu Lu Lu Tl Lu Lu Lu Lu Lu Lu Lu Lu Lu Lu Tl Lu Lu Lu Lu Lu Lu Lu Lu, P4mm, ×1, 26.40, +3.6
Tl Lu Lu Lu Lu Lu Lu Tl Lu Lu Lu Lu Lu Lu Lu Lu Lu Lu Lu Lu Tl Lu Lu Lu Lu Lu Lu Lu Lu Lu Lu Lu Lu Lu Lu Lu Lu Lu Lu Tl, P4mm, ×1, 26.40, +3.4
Lu Lu Lu Lu Lu Tl Lu Tl Lu Lu Lu Lu Lu Lu Lu Lu Lu Lu Lu Lu Lu Lu Lu Lu Lu Lu Lu Lu Lu Lu Lu Lu Lu Lu Lu Tl Lu Lu Lu Tl, P4mm, ×1, 26.40, +3.6
Lu Lu Lu Lu Lu Tl Lu Lu Lu Lu Lu Lu Lu Tl Lu Lu Lu Lu Lu Lu Tl Lu Lu Lu Lu Lu Lu Lu Lu Lu Lu Lu Lu Lu Lu Lu Lu Lu Lu Tl, P4mm, ×1, 26.40, +3.4
Lu Lu Lu Lu Lu Lu Lu Tl Lu Lu Lu Lu Lu Lu Lu Lu Lu Tl Lu Lu Tl Lu Lu Lu Lu Lu Lu Lu Lu Lu Lu Lu Lu Lu Lu Lu Lu Lu Lu Tl, P4mm, ×1, 26.40, +3.4
Lu Lu Lu Lu Lu Lu Lu Lu Lu Lu Lu Lu Lu Tl Lu Lu Lu Lu Lu Lu Tl Lu Lu Lu Lu Lu Lu Lu Lu Tl Lu Lu Lu Lu Lu Lu Lu Lu Lu Tl, P4mm, ×1, 26.41, +4.5
Lu Lu Lu Lu Lu Lu Lu Tl Lu Lu Lu Lu Lu Lu Lu Lu Lu Lu Lu Tl Tl Lu Lu Lu Lu Lu Lu Lu Lu Lu Lu Lu Lu Lu Lu Lu Lu Lu Lu Tl, P4mm, ×1, 26.39, +3.4
Lu Lu Lu Lu Lu Tl Tl Tl Lu Lu Lu Lu Lu Lu Lu Lu Lu Lu Lu Lu Tl Lu Lu Lu Lu Lu Lu Lu Lu Lu Lu Lu Lu Lu Lu Lu Lu Lu Lu Lu, P4mm, ×1, 26.39, +3.6
Lu Lu Lu Lu Lu Tl Lu Tl Lu Lu Tl Lu Lu Lu Lu Lu Lu Lu Lu Lu Tl Lu Lu Lu Lu Lu Lu Lu Lu Lu Lu Lu Lu Lu Lu Lu Lu Lu Lu Lu, P4mm, ×1, 26.40, +3.6
Lu Lu Lu Lu Lu Tl Lu Tl Lu Lu Lu Lu Lu Lu Lu Lu Lu Lu Lu Lu Tl Lu Lu Lu Lu Lu Lu Lu Lu Lu Lu Lu Lu Lu Lu Tl Lu Lu Lu Lu, P4mm, ×1, 26.40, +3.5
Lu Lu Lu Lu Lu Tl Tl Tl Lu Lu Lu Lu Lu Lu Lu Lu Lu Lu Lu Lu Lu Lu Lu Lu Lu Lu Lu Lu Lu Lu Lu Lu Lu Lu Lu Lu Lu Lu Lu Tl, P4mm, ×1, 26.39, +3.6
Lu Lu Lu Lu Lu Lu Lu Lu Lu Lu Lu Lu Lu Lu Lu Lu Lu Lu Tl Lu Tl Tl Lu Lu Lu Lu Lu Lu Lu Lu Lu Lu Lu Lu Lu Lu Lu Lu Lu Tl, P4mm, ×1, 26.41, +4.5
Lu Lu Lu Lu Lu Tl Lu Lu Lu Tl Lu Lu Lu Lu Lu Lu Lu Lu Lu Lu Tl Lu Lu Lu Lu Lu Lu Lu Lu Lu Lu Lu Lu Lu Lu Lu Lu Lu Lu Tl, P4mm, ×1, 26.41, +3.4
Lu Lu Lu Lu Lu Tl Lu Lu Lu Lu Lu Lu Lu Lu Lu Lu Lu Lu Lu Lu Tl Lu Lu Lu Lu Lu Lu Lu Lu Lu Lu Lu Lu Lu Lu Lu Lu Tl Lu Tl, P4mm, ×1, 26.40, +3.4
Lu Lu Lu Lu Lu Tl Lu Lu Lu Lu Lu Lu Tl Lu Lu Lu Lu Lu Lu Lu Tl Lu Lu Lu Lu Lu Lu Lu Lu Lu Lu Lu Lu Lu Lu Lu Lu Lu Lu Tl, P4mm, ×1, 26.40, +3.4
Lu Lu Lu Lu Lu Lu Lu Lu Lu Lu Lu Lu Lu Lu Lu Lu Lu Lu Tl Lu Tl Lu Lu Lu Lu Lu Lu Tl Lu Lu Lu Lu Lu Lu Lu Lu Lu Lu Lu Tl, P4mm, ×1, 26.40, +4.4
Lu Lu Lu Lu Lu Tl Lu Lu Lu Lu Lu Lu Lu Lu Lu Lu Lu Lu Lu Lu Tl Lu Lu Lu Lu Lu Lu Lu Lu Lu Lu Lu Lu Lu Lu Lu Lu Lu Tl Tl, P4mm, ×1, 26.40, +3.3
Lu Lu Lu Lu Lu Lu Lu Tl Lu Lu Lu Lu Lu Lu Tl Lu Lu Lu Lu Lu Tl Lu Lu Lu Lu Lu Lu Lu Lu Lu Lu Lu Lu Lu Lu Lu Lu Lu Lu Tl, P4mm, ×1, 26.40, +3.3
Lu Lu Lu Lu Lu Lu Lu Lu Lu Lu Lu Lu Lu Lu Lu Lu Lu Lu Lu Lu Tl Lu Lu Lu Lu Lu Lu Tl Lu Lu Lu Lu Lu Lu Lu Lu Lu Tl Lu Tl, P4mm, ×1, 26.41, +4.5
Lu Lu Lu Lu Lu Tl Lu Lu Lu Lu Lu Lu Lu Lu Lu Lu Lu Lu Lu Lu Tl Lu Lu Lu Lu Lu Lu Lu Lu Lu Lu Tl Lu Lu Lu Lu Lu Lu Lu Tl, P4mm, ×1, 26.40, +3.4
Lu Lu Lu Lu Lu Tl Lu Lu Lu Lu Lu Lu Lu Lu Lu Lu Lu Lu Tl Lu Tl Lu Lu Lu Lu Lu Lu Lu Lu Lu Lu Lu Lu Lu Lu Lu Lu Lu Lu Tl, P4mm, ×1, 26.40, +3.3
Lu Lu Lu Lu Lu Lu Lu Tl Lu Lu Lu Lu Lu Lu Lu Lu Lu Lu Lu Lu Tl Lu Lu Lu Lu Lu Lu Lu Lu Lu Tl Lu Lu Lu Lu Lu Lu Lu Lu Tl, P4mm, ×1, 26.40, +3.4
Lu Lu Lu Lu Lu Tl Lu Tl Lu Lu Lu Lu Lu Tl Lu Lu Lu Lu Lu Lu Tl Lu Lu Lu Lu Lu Lu Lu Lu Lu Lu Lu Lu Lu Lu Lu Lu Lu Lu Lu, P4mm, ×1, 26.40, +3.6
Lu Lu Lu Lu Lu Lu Lu Tl Lu Lu Lu Lu Lu Lu Lu Lu Lu Lu Lu Lu Tl Tl Lu Lu Lu Lu Lu Lu Lu Lu Lu Lu Lu Lu Lu Lu Lu Lu Lu Tl, P4mm, ×1, 26.40, +3.3
Lu Lu Lu Lu Lu Lu Lu Tl Lu Lu Lu Lu Lu Lu Lu Lu Lu Lu Lu Lu Tl Lu Lu Lu Lu Lu Lu Tl Lu Lu Lu Lu Lu Lu Lu Lu Lu Lu Lu Tl, P4mm, ×1, 26.40, +3.4
Lu Lu Lu Lu Lu Tl Tl Lu Lu Lu Lu Lu Lu Lu Lu Lu Lu Lu Lu Lu Tl Lu Lu Lu Lu Lu Lu Lu Lu Lu Lu Lu Lu Lu Lu Lu Lu Lu Lu Tl, P4mm, ×1, 26.39, +3.4
Lu Lu Lu Lu Lu Lu Lu Tl Lu Lu Lu Lu Lu Lu Lu Lu Lu Lu Lu Lu Tl Lu Lu Lu Lu Lu Lu Lu Lu Tl Lu Lu Lu Lu Lu Lu Lu Lu Lu Tl, P4mm, ×1, 26.40, +3.3
Lu Lu Lu Lu Lu Tl Lu Lu Lu Lu Lu Lu Lu Lu Lu Lu Lu Lu Lu Lu Tl Lu Lu Lu Lu Lu Lu Lu Lu Lu Lu Lu Lu Lu Lu Tl Lu Lu Lu Tl, P4mm, ×1, 26.40, +3.3
Lu Lu Lu Lu Lu Tl Lu Tl Lu Lu Lu Lu Lu Tl Lu Lu Lu Lu Lu Lu Lu Lu Lu Lu Lu Lu Lu Lu Lu Lu Lu Lu Lu Lu Lu Lu Lu Lu Lu Tl, P4mm, ×1, 26.40, +3.6
Lu Lu Lu Lu Lu Tl Lu Lu Lu Lu Tl Lu Lu Lu Lu Lu Lu Lu Lu Lu Tl Lu Lu Lu Lu Lu Lu Lu Lu Lu Lu Lu Lu Lu Lu Lu Lu Lu Lu Tl, P4mm, ×1, 26.40, +3.3
Lu Lu Lu Lu Lu Tl Lu Tl Lu Lu Lu Lu Lu Lu Lu Lu Lu Lu Lu Lu Tl Lu Lu Lu Lu Lu Lu Lu Lu Lu Lu Lu Lu Lu Lu Lu Lu Lu Lu Tl, P4mm, ×1, 26.39, +2.2
Lu Lu Lu Lu Lu Tl Lu Tl Lu Lu Lu Lu Lu Lu Lu Lu Lu Tl Lu Lu Lu Lu Lu Lu Lu Lu Lu Lu Lu Lu Lu Lu Lu Lu Lu Lu Lu Lu Lu Tl, P4mm, ×1, 26.40, +3.6
Lu Lu Lu Lu Lu Tl Lu Tl Lu Lu Lu Lu Lu Lu Lu Lu Lu Lu Lu Tl Lu Lu Lu Lu Lu Lu Lu Lu Lu Lu Lu Lu Lu Lu Lu Lu Lu Lu Lu Tl, P4mm, ×1, 26.40, +3.6
Lu Lu Tl Lu Lu Tl Lu Tl Lu Lu Lu Lu Lu Lu Lu Lu Lu Lu Lu Lu Tl Lu Lu Lu Lu Lu Lu Lu Lu Lu Lu Lu Lu Lu Lu Lu Lu Lu Lu Lu, P4mm, ×1, 26.40, +3.5
Lu Lu Lu Lu Lu Tl Lu Lu Lu Lu Lu Lu Lu Lu Lu Lu Lu Lu Lu Lu Tl Lu Lu Lu Lu Lu Lu Lu Lu Tl Lu Lu Lu Lu Lu Lu Lu Lu Lu Tl, P4mm, ×1, 26.40, +3.3
Lu Lu Lu Lu Lu Tl Lu Tl Lu Lu Lu Lu Lu Lu Lu Lu Tl Lu Lu Lu Tl Lu Lu Lu Lu Lu Lu Lu Lu Lu Lu Lu Lu Lu Lu Lu Lu Lu Lu Lu, P4mm, ×1, 26.40, +3.6
Lu Lu Lu Lu Lu Lu Lu Tl Lu Lu Tl Lu Lu Lu Lu Lu Lu Lu Lu Lu Tl Lu Lu Lu Lu Lu Lu Lu Lu Lu Lu Lu Lu Lu Lu Lu Lu Lu Lu Tl, P4mm, ×1, 26.40, +3.3
Lu Lu Lu Lu Lu Lu Lu Tl Lu Lu Lu Lu Lu Lu Lu Lu Lu Lu Lu Lu Tl Lu Lu Lu Lu Lu Lu Lu Lu Lu Lu Lu Lu Lu Lu Tl Lu Lu Lu Tl, P4mm, ×1, 26.40, +3.4
Lu Lu Lu Lu Lu Tl Lu Tl Lu Lu Lu Lu Lu Lu Lu Lu Lu Tl Lu Lu Tl Lu Lu Lu Lu Lu Lu Lu Lu Lu Lu Lu Lu Lu Lu Lu Lu Lu Lu Lu, P4mm, ×1, 26.40, +3.6
Lu Lu Tl Lu Lu Tl Lu Tl Lu Lu Lu Lu Lu Lu Lu Lu Lu Lu Lu Lu Lu Lu Lu Lu Lu Lu Lu Lu Lu Lu Lu Lu Lu Lu Lu Lu Lu Lu Lu Tl, P4mm, ×1, 26.40, +3.5
Lu Lu Lu Lu Lu Lu Tl Tl Lu Lu Lu Lu Lu Lu Lu Lu Lu Lu Lu Lu Tl Lu Lu Lu Lu Lu Lu Lu Lu Lu Lu Lu Lu Lu Lu Lu Lu Lu Lu Tl, P4mm, ×1, 26.40, +3.4
Lu Lu Lu Lu Lu Tl Lu Lu Lu Lu Lu Lu Lu Lu Lu Lu Lu Lu Lu Lu Tl Lu Lu Lu Lu Lu Lu Tl Lu Lu Lu Lu Lu Lu Lu Lu Lu Lu Lu Tl, P4mm, ×1, 26.40, +3.3
Lu Lu Lu Lu Lu Tl Lu Tl Lu Lu Lu Lu Lu Lu Lu Lu Tl Lu Lu Lu Lu Lu Lu Lu Lu Lu Lu Lu Lu Lu Lu Lu Lu Lu Lu Lu Lu Lu Lu Tl, P4mm, ×1, 26.40, +3.6
Lu Lu Lu Lu Lu Tl Lu Lu Lu Lu Lu Lu Lu Lu Lu Lu Lu Lu Lu Lu Tl Tl Lu Lu Lu Lu Lu Lu Lu Lu Lu Lu Lu Lu Lu Lu Lu Lu Lu Tl, P4mm, ×1, 26.40, +3.3
Lu Lu Lu Lu Lu Tl Lu Tl Lu Lu Lu Lu Lu Lu Lu Lu Lu Lu Lu Lu Lu Lu Lu Lu Lu Lu Lu Lu Lu Lu Lu Lu Lu Lu Lu Lu Tl Lu Lu Tl, P4mm, ×1, 26.40, +3.6
Lu Lu Lu Lu Lu Lu Lu Lu Lu Lu Lu Lu Lu Lu Tl Lu Lu Lu Lu Lu Tl Lu Lu Lu Lu Lu Lu Lu Lu Tl Lu Lu Lu Lu Lu Lu Lu Lu Lu Tl, P4mm, ×1, 26.42, +4.5
Lu Lu Lu Lu Lu Tl Lu Lu Lu Lu Lu Lu Lu Lu Lu Lu Lu Lu Lu Lu Tl Lu Lu Lu Lu Lu Lu Lu Lu Lu Tl Lu Lu Lu Lu Lu Lu Lu Lu Tl, P4mm, ×1, 26.40, +3.4
Lu Lu Lu Lu Lu Tl Lu Tl Lu Lu Lu Lu Lu Lu Lu Lu Lu Lu Lu Lu Tl Lu Lu Lu Tl Lu Lu Lu Lu Lu Lu Lu Lu Lu Lu Lu Lu Lu Lu Lu, P4mm, ×1, 26.40, +3.6
Lu Lu Lu Lu Lu Lu Lu Tl Lu Lu Lu Lu Lu Lu Lu Lu Lu Lu Tl Lu Tl Lu Lu Lu Lu Lu Lu Lu Lu Lu Lu Lu Lu Lu Lu Lu Lu Lu Lu Tl, P4mm, ×1, 26.40, +3.3
Lu Lu Lu Lu Lu Lu Lu Tl Lu Lu Lu Lu Lu Lu Lu Lu Lu Lu Lu Lu Tl Lu Lu Lu Lu Lu Lu Lu Lu Lu Lu Tl Lu Lu Lu Lu Lu Lu Lu Tl, P4mm, ×1, 26.40, +3.4
Lu Lu Lu Lu Lu Lu Lu Lu Lu Lu Lu Lu Lu Lu Lu Lu Lu Tl Lu Lu Tl Lu Lu Lu Lu Lu Lu Lu Lu Lu Lu Lu Lu Lu Lu Lu Tl Lu Lu Tl, P4mm, ×1, 26.42, +4.5
Lu Lu Lu Lu Lu Lu Lu Tl Lu Lu Lu Lu Lu Lu Lu Lu Lu Lu Lu Lu Tl Lu Lu Lu Lu Lu Lu Lu Lu Lu Lu Lu Lu Lu Lu Lu Lu Lu Tl Tl, P4mm, ×1, 26.40, +3.4
Lu Lu Lu Lu Lu Tl Lu Lu Lu Lu Lu Lu Lu Lu Tl Lu Lu Lu Lu Lu Tl Lu Lu Lu Lu Lu Lu Lu Lu Lu Lu Lu Lu Lu Lu Lu Lu Lu Lu Tl, P4mm, ×1, 26.40, +3.4
Lu Lu Lu Lu Lu Tl Lu Tl Lu Lu Lu Lu Lu Lu Lu Lu Lu Lu Lu Lu Tl Lu Lu Lu Lu Lu Lu Lu Lu Lu Lu Lu Lu Lu Lu Lu Tl Lu Lu Lu, P4mm, ×1, 26.40, +3.6
Lu Lu Lu Lu Lu Lu Lu Tl Lu Lu Lu Lu Lu Lu Lu Lu Lu Lu Lu Lu Tl Lu Lu Lu Lu Lu Lu Lu Lu Lu Lu Lu Lu Lu Lu Lu Lu Tl Lu Tl, P4mm, ×1, 26.40, +3.4
Lu Lu Lu Lu Lu Lu Lu Lu Lu Lu Lu Lu Lu Lu Lu Lu Lu Lu Lu Tl Tl Lu Lu Lu Tl Lu Lu Lu Lu Lu Lu Lu Lu Lu Lu Lu Lu Lu Lu Tl, P4mm, ×1, 26.40, +4.5
Lu Lu Lu Lu Lu Tl Lu Tl Lu Lu Lu Lu Lu Lu Lu Lu Lu Lu Lu Lu Lu Lu Lu Lu Tl Lu Lu Lu Lu Lu Lu Lu Lu Lu Lu Lu Lu Lu Lu Tl, P4mm, ×1, 26.39, +3.6
Lu Lu Lu Lu Lu Lu Lu Lu Lu Lu Tl Lu Tl Lu Lu Lu Lu Lu Lu Lu Tl Lu Lu Lu Lu Lu Lu Lu Lu Lu Lu Lu Lu Lu Lu Lu Lu Lu Lu Tl, P4mm, ×1, 26.42, +4.5
Lu Lu Lu Lu Lu Lu Lu Tl Lu Tl Lu Lu Lu Lu Lu Lu Lu Lu Lu Lu Tl Lu Lu Lu Lu Lu Lu Lu Lu Lu Lu Lu Lu Lu Lu Lu Lu Lu Lu Tl, P4mm, ×1, 26.40, +3.4
Lu Lu Lu Lu Lu Tl Lu Tl Lu Lu Lu Lu Lu Lu Lu Lu Lu Lu Lu Lu Lu Lu Lu Lu Lu Lu Lu Lu Lu Lu Lu Lu Lu Tl Lu Lu Lu Lu Lu Tl, P4mm, ×1, 26.40, +3.6
Lu Lu Lu Lu Lu Tl Lu Tl Lu Lu Lu Lu Lu Lu Lu Lu Lu Lu Lu Lu Tl Lu Lu Lu Lu Lu Lu Lu Lu Lu Lu Lu Lu Lu Tl Lu Lu Lu Lu Lu, P4mm, ×1, 26.40, +3.6
Lu Lu Lu Lu Lu Tl Lu Tl Lu Lu Lu Lu Lu Lu Lu Lu Lu Lu Lu Lu Lu Lu Lu Lu Lu Lu Lu Tl Lu Lu Lu Lu Lu Lu Lu Lu Lu Lu Lu Tl, P4mm, ×1, 26.40, +3.6
Lu Lu Lu Lu Lu Tl Lu Tl Lu Lu Lu Lu Lu Lu Lu Lu Lu Lu Lu Lu Tl Lu Lu Lu Lu Lu Lu Lu Lu Lu Lu Lu Tl Lu Lu Lu Lu Lu Lu Lu, P4mm, ×1, 26.40, +3.7
Lu Lu Lu Lu Lu Lu Lu Lu Lu Lu Lu Lu Lu Lu Lu Lu Lu Tl Lu Lu Tl Tl Lu Lu Lu Lu Lu Lu Lu Lu Lu Lu Lu Lu Lu Lu Lu Lu Lu Tl, P4mm, ×1, 26.41, +4.5
Lu Lu Lu Lu Lu Tl Lu Lu Lu Lu Lu Lu Lu Lu Lu Lu Tl Lu Lu Lu Tl Lu Lu Lu Lu Lu Lu Lu Lu Lu Lu Lu Lu Lu Lu Lu Lu Lu Lu Tl, P4mm, ×1, 26.41, +3.4
Lu Lu Lu Lu Lu Tl Lu Tl Lu Lu Lu Lu Lu Lu Lu Lu Lu Lu Lu Lu Tl Lu Lu Lu Lu Lu Lu Lu Lu Tl Lu Lu Lu Lu Lu Lu Lu Lu Lu Lu, P4mm, ×1, 26.40, +3.6
Lu Lu Lu Lu Lu Lu Lu Lu Lu Lu Lu Lu Lu Lu Tl Lu Lu Lu Lu Lu Tl Lu Lu Lu Tl Lu Lu Lu Lu Lu Lu Lu Lu Lu Lu Lu Lu Lu Lu Tl, P4mm, ×1, 26.41, +4.5
Lu Lu Lu Lu Lu Tl Lu Tl Lu Lu Lu Lu Lu Lu Lu Lu Lu Lu Lu Lu Lu Tl Lu Lu Lu Lu Lu Lu Lu Lu Lu Lu Lu Lu Lu Lu Lu Lu Lu Tl, P4mm, ×1, 26.40, +3.6
Lu Lu Lu Lu Lu Tl Lu Lu Lu Lu Lu Lu Lu Lu Lu Lu Lu Tl Lu Lu Tl Lu Lu Lu Lu Lu Lu Lu Lu Lu Lu Lu Lu Lu Lu Lu Lu Lu Lu Tl, P4mm, ×1, 26.40, +3.4
Lu Lu Lu Lu Lu Tl Lu Tl Lu Lu Lu Lu Lu Lu Lu Lu Lu Lu Lu Lu Lu Lu Lu Lu Lu Lu Lu Lu Lu Lu Lu Lu Lu Lu Tl Lu Lu Lu Lu Tl, P4mm, ×1, 26.40, +3.6
Lu Lu Lu Lu Lu Tl Lu Tl Lu Lu Lu Lu Lu Lu Lu Lu Lu Lu Lu Lu Lu Lu Lu Lu Lu Lu Lu Lu Lu Tl Lu Lu Lu Lu Lu Lu Lu Lu Lu Tl, P4mm, ×1, 26.40, +3.6
Lu Lu Lu Lu Lu Lu Lu Lu Lu Lu Lu Lu Lu Lu Lu Lu Lu Lu Lu Tl Tl Lu Lu Lu Lu Lu Lu Lu Lu Tl Lu Lu Lu Lu Lu Lu Lu Lu Lu Tl, P4mm, ×1, 26.41, +4.5
Lu Lu Lu Lu Lu Lu Lu Tl Lu Lu Lu Lu Lu Tl Lu Lu Lu Lu Lu Lu Tl Lu Lu Lu Lu Lu Lu Lu Lu Lu Lu Lu Lu Lu Lu Lu Lu Lu Lu Tl, P4mm, ×1, 26.40, +3.4
Lu Lu Lu Lu Lu Tl Lu Tl Lu Lu Lu Lu Lu Lu Lu Lu Lu Lu Lu Lu Tl Tl Lu Lu Lu Lu Lu Lu Lu Lu Lu Lu Lu Lu Lu Lu Lu Lu Lu Lu, P4mm, ×1, 26.40, +3.6
Lu Lu Lu Lu Lu Tl Lu Lu Lu Lu Lu Lu Lu Lu Lu Lu Lu Lu Lu Lu Tl Lu Lu Lu Tl Lu Lu Lu Lu Lu Lu Lu Lu Lu Lu Lu Lu Lu Lu Tl, P4mm, ×1, 26.39, +3.3
Lu Lu Lu Lu Lu Tl Lu Tl Tl Lu Lu Lu Lu Lu Lu Lu Lu Lu Lu Lu Lu Lu Lu Lu Lu Lu Lu Lu Lu Lu Lu Lu Lu Lu Lu Lu Lu Lu Lu Tl, P4mm, ×1, 26.39, +3.6, left the framework
Lu Lu Lu Lu Lu Tl Lu Tl Lu Lu Lu Lu Lu Lu Tl Lu Lu Lu Lu Lu Tl Lu Lu Lu Lu Lu Lu Lu Lu Lu Lu Lu Lu Lu Lu Lu Lu Lu Lu Lu, P4mm, ×1, 26.40, +3.6
Lu Lu Lu Lu Lu Tl Lu Lu Lu Lu Lu Lu Lu Lu Lu Lu Lu Lu Lu Lu Tl Lu Lu Lu Lu Lu Lu Lu Lu Lu Lu Lu Lu Tl Lu Lu Lu Lu Lu Tl, P4mm, ×1, 26.40, +3.3
Lu Lu Lu Lu Lu Tl Lu Lu Lu Lu Lu Lu Lu Lu Lu Tl Lu Lu Lu Lu Tl Lu Lu Lu Lu Lu Lu Lu Lu Lu Lu Lu Lu Lu Lu Lu Lu Lu Lu Tl, P4mm, ×1, 26.41, +3.4
Lu Lu Lu Lu Lu Tl Lu Lu Lu Lu Lu Lu Lu Lu Lu Lu Lu Lu Lu Lu Tl Lu Lu Lu Lu Lu Lu Lu Lu Lu Lu Lu Lu Lu Lu Lu Tl Lu Lu Tl, P4mm, ×1, 26.40, +3.3
Lu Lu Lu Lu Lu Tl Lu Tl Lu Lu Lu Lu Lu Lu Lu Lu Lu Lu Lu Lu Lu Lu Tl Lu Lu Lu Lu Lu Lu Lu Lu Lu Lu Lu Lu Lu Lu Lu Lu Tl, P4mm, ×1, 26.40, +3.7
Lu Lu Lu Lu Lu Tl Lu Tl Lu Lu Lu Lu Lu Lu Lu Lu Lu Lu Lu Lu Lu Lu Lu Lu Lu Lu Lu Lu Lu Lu Tl Lu Lu Lu Lu Lu Lu Lu Lu Tl, P4mm, ×1, 26.40, +3.6
Lu Lu Lu Lu Lu Lu Lu Lu Lu Lu Lu Lu Lu Lu Lu Lu Lu Lu Lu Lu Tl Lu Lu Lu Tl Lu Lu Tl Lu Lu Lu Lu Lu Lu Lu Lu Lu Lu Lu Tl, P4mm, ×1, 26.41, +4.4
Lu Lu Lu Lu Lu Tl Lu Tl Tl Lu Lu Lu Lu Lu Lu Lu Lu Lu Lu Lu Tl Lu Lu Lu Lu Lu Lu Lu Lu Lu Lu Lu Lu Lu Lu Lu Lu Lu Lu Lu, P4mm, ×1, 26.39, +3.6
Lu Lu Lu Lu Lu Tl Lu Tl Lu Lu Lu Lu Lu Lu Tl Lu Lu Lu Lu Lu Lu Lu Lu Lu Lu Lu Lu Lu Lu Lu Lu Lu Lu Lu Lu Lu Lu Lu Lu Tl, P4mm, ×1, 26.40, +3.6

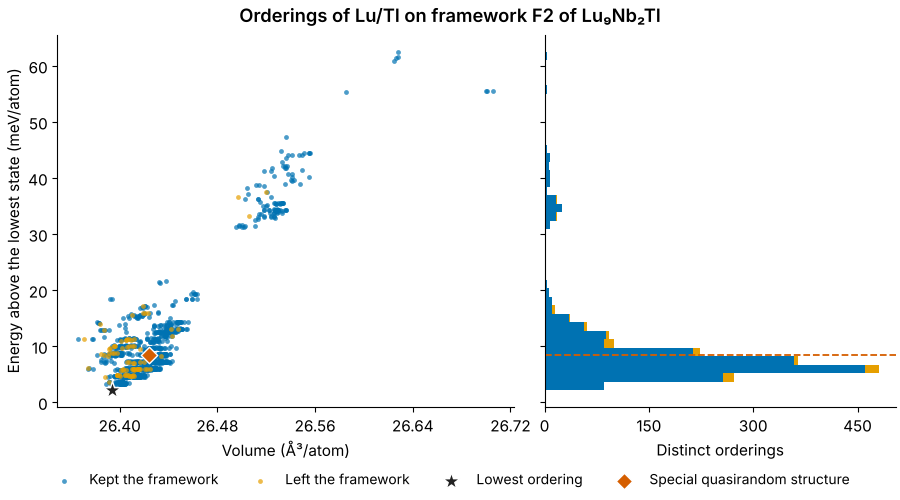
A sample of 1,867 orderings of Lu/Tl in the 48-atom cell of framework F2, weighted towards low energies, lies from +2.2 to +62.5 meV/atom once relaxed. The special quasirandom structure lies at +8.5. In 83 the atoms left the framework.
